# Growing a film: the amorphous limit and substrates: Na2Cu4TeCl8, polymorph S777

The nominal charges in Na2Cu4TeCl8 are Na +1, Cu +2, Te -2 and Cl -1.

Five copies of S1, of 120 atoms each, were melted in the learned potential at 1200 K, which is superheated and no melting point, and held there for 8 ps. Each liquid was relaxed as it stood, and also cooled from 900 to 240 K at 20.6 K/ps and then relaxed.

To melt it, the crystal was expanded and heated in steps. The slowest element's mean square displacement in each step, as the median of the five, and then in each held liquid over its second half:
```
1200 K  5.28 Å²
in the liquids: 8.1 12.3 10.8 9.2 7.5 Å²
```

Energies in meV/atom at 0 K. Strongest Bragg peak (S1 has 0.51; above 0.5 not counted as a glass). Share of the nominal anions bonded to another one.
```
melt  quench   E - E(S1)  V/V(S1)  Bragg peak  paired anions
   1  at once      +39.3     1.04        0.20           0.46
   2  at once      +46.7     1.08        0.17           0.46
   3  at once      +53.2     1.09        0.17           0.40
   4  at once      +52.1     1.06        0.14           0.46
   5  at once      +42.7     1.04        0.18           0.46
   1  cooled       +29.0     1.04        0.16           0.43
   2  cooled       +34.4     1.05        0.15           0.42
   3  cooled       +33.5     1.04        0.16           0.43
   4  cooled       +42.9     1.07        0.12           0.46
   5  cooled       +37.5     1.08        0.12           0.42
at once: 5 glasses, lowest +39.3, mean +46.8, standard deviation 6.0
cooled: 5 glasses, lowest +29.0, mean +35.5, standard deviation 5.2
```

The samples are small and were cooled in picoseconds, so a real amorphous film would lie lower, and the limit is an upper bound. The standard deviation is between melts, and leaves out the error of the potential. Only lattices were compared, with nothing calculated of the interface or of reactions at it. Matches in large cells often arise by chance.

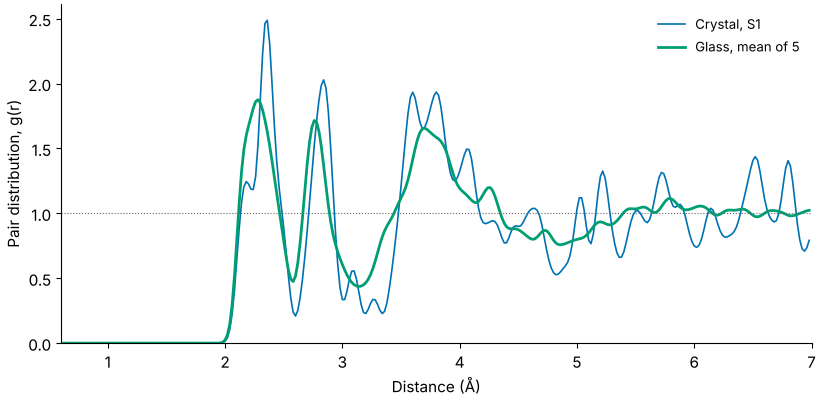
The pair distribution of all atoms in S1 and in the cooled glasses, broadened by 0.05 Å.

Each close polymorph's matches follow. Planes are indexed in the conventional cell on the first line, and a positive strain stretches the film.

```
S777: P1, a b c 3.731 8.953 9.929, angles 93.5 100.7 91.8, from DFT
substrate  face        film plane  cells, film:substrate  area (Å²)  film's strains (%)
CaF2       (1 1 1)     (0 1 0)                       1:3       38.1  +2.60 +1.89
Pt         (1 1 1)     (0 0 1)                      2:10       66.8  +2.16 -2.03
Si         (0 0 1)     (0 1 0)                       2:5       73.8  +2.99 -1.54
substrates that match: 3 of 29
```

```
S1: P2_1, a b c 6.766 13.673 7.171, angles 90.0 91.3 90.0, from DFT
substrate  face        film plane  cells, film:substrate  area (Å²)  film's strains (%)
GaP        (1 1 1)     (0 1 1)                       1:8      102.5  -0.17 -1.74
Si         (1 1 1)     (0 1 1)                       1:8      102.3  -0.25 -1.82
CaF2       (1 1 1)     (0 1 1)                       1:8      101.5  -0.65 -2.21
Cu         (1 1 1)     (0 1 0)                      2:17       93.3  -1.24 -2.60
MgF2       (1 1 0)     (0 1 0)                       2:5       98.4  +2.64 -1.14
MgO        (1 1 0)     (1 1 0)                       1:9      111.5  +1.50 +0.46
substrates that match: 6 of 29
```

```
S5: P1, a b c 6.797 7.113 13.710, angles 91.3 91.3 92.9, from DFT
substrate  face        film plane  cells, film:substrate  area (Å²)  film's strains (%)
Al2O3      (0 1 -1 2)  (0 0 1)                       1:2       48.6  +2.97 -2.23
MgF2       (1 1 0)     (0 0 1)                       2:5       98.4  +1.33 +0.61
TiO2       (1 1 0)     (0 0 1)                       2:5       95.6  +0.88 -1.83
GaP        (1 1 1)     (0 1 1)                       1:8      102.5  -1.31 -2.01
Si         (1 1 1)     (0 1 1)                       1:8      102.3  -1.40 -2.10
Cu         (1 1 1)     (0 1 0)                      1:17       93.3  +2.31 -2.08
substrates that match: 9 of 29, the first 6 shown
```

```
S4: P1, a b c 8.377 8.992 9.274, angles 80.0 74.8 83.0, from DFT
substrate  face        film plane  cells, film:substrate  area (Å²)  film's strains (%)
Al2O3      (1 1 -2 0)  (1 1 0)                       1:3      106.6  +2.36 -2.38
substrates that match: 1 of 29
```

```
S24: P1, a b c 9.517 10.103 13.682, angles 90.0 91.0 92.1, from DFT
substrate  face        film plane  cells, film:substrate  area (Å²)  film's strains (%)
Al2O3      (0 1 -1 2)  (0 0 1)                       1:4       97.2  +2.57 -1.36
substrates that match: 1 of 29
```

```
F2: P1, a b c 8.634 9.761 10.046, angles 66.3 64.7 65.3, from DFT, at this ordering's positions with shared sites taken as one
substrate  face        film plane  cells, film:substrate  area (Å²)  film's strains (%)
BaF2       (0 0 1)     (0 0 1)                       1:4       76.0  +1.59 -2.27
KCl        (0 0 1)     (0 0 1)                       1:4       77.6  +2.65 -1.24
Pt         (1 1 1)     (1 0 1)                      1:15      100.2  +2.64 -0.48
substrates that match: 3 of 29
```

```
S6: Cc, a b c 8.650 10.676 14.352, angles 90.0 90.2 90.0, from DFT
substrate  face        film plane  cells, film:substrate  area (Å²)  film's strains (%)
LiF        (0 0 1)     (0 1 0)                      1:15      118.6  -1.97 -2.52
substrates that match: 1 of 29
```

```
S3: P2_1, a b c 6.726 13.665 7.362, angles 90.0 93.5 90.0, from DFT
substrate  face        film plane  cells, film:substrate  area (Å²)  film's strains (%)
GaP        (1 1 1)     (0 1 1)                       1:8      102.5  +0.53 -2.33
Si         (1 1 1)     (0 1 1)                       1:8      102.3  +0.45 -2.41
MgF2       (1 1 0)     (0 1 0)                       2:5       98.4  +2.26 -2.61
CaF2       (1 1 1)     (0 1 1)                       1:8      101.5  +0.04 -2.80
Pt         (1 1 1)     (1 1 0)                      1:17      113.6  +1.61 -0.25
MgO        (1 1 0)     (1 1 0)                       1:9      111.5  +1.60 -2.06
substrates that match: 6 of 29
```

```
S14: P1, a b c 7.228 10.689 17.310, angles 88.5 88.8 89.7, from DFT
substrates that match: 0 of 29
```

```
F1: P1, a b c 6.791 7.272 7.735, angles 108.8 105.7 95.8, from DFT, at this ordering's positions with shared sites taken as one
substrate  face        film plane  cells, film:substrate  area (Å²)  film's strains (%)
MgF2       (1 1 0)     (1 0 -1)                      1:3       59.1  +0.99 -2.02
Cu         (1 1 1)     (0 1 -1)                     1:10       54.9  -0.28 -2.04
Pt         (1 1 1)     (1 0 0)                      2:16      106.9  +1.34 -0.94
CaF2       (1 1 1)     (0 1 0)                       2:8      101.5  +1.60 -1.22
Si         (1 1 1)     (0 1 0)                       2:8      102.3  +2.01 -0.82
GaP        (1 1 1)     (0 1 0)                       2:8      102.5  +2.10 -0.74
substrates that match: 12 of 29, the first 6 shown
```

Those substrates' conventional cells, in Å, as relaxed in r²SCAN+rVV10:
```
CaF2     Fm-3m     5.413 5.413 5.413
Pt       Fm-3m     3.929 3.929 3.929
Si       Fd-3m     5.434 5.434 5.434
GaP      F-43m     5.439 5.439 5.439
Cu       Fm-3m     3.561 3.561 3.561
MgF2     P4_2/mnm  4.595 4.595 3.030
MgO      Fm-3m     4.187 4.187 4.187
Al2O3    R-3c      4.750 4.750 12.962
TiO2     P4_2/mnm  4.583 4.583 2.951
BaF2     Fm-3m     6.166 6.166 6.166
KCl      Fm-3m     6.230 6.230 6.230
LiF      Fm-3m     3.977 3.977 3.977
```
